# The statistical mechanics of K3Na7Li8Si6O3F36 (part 2 of 2)

The nominal charges in K3Na7Li8Si6O3F36 are K +1, Na +1, Li +1, Si +4, O -2 and F -1. This works out the orderings within each of its polymorphs, which polymorph is lowest at each temperature, and whether it would split into other compounds. These energies come from a learned interatomic potential, not from DFT, and are for static structures at zero pressure. Heights are in meV per atom above the lowest state that the search found. A structure is given by its space group, its conventional cell in Å and degrees, and one atom of each site, with its Wyckoff position and fractional coordinates. Wave vectors and meshes refer to the primitive cell that was calculated, which isn't always the one printed. An atom's neighbours are those within 1.2 times the distance of its nearest, with each distance scaled by the two atoms' covalent radii, and any within the sum of those radii.

## Framework F4

Framework F4 was taken from state S4560. In its cell of 63 atoms, Li and Na share sites, which gives 6435 arrangements. With the shared sites taken as alike it has space group P1, and 1 symmetry operations map the cell on itself. 942 distinct ones were relaxed. A lattice cluster expansion proposed most of them, by importance sampling, but every energy is the potential's own. In 260 the atoms left the framework as they relaxed.

At 300 K, kT = 0.02585 eV. For F4, the 10 largest terms g exp(−ΔE/kT), with ΔE in eV for the cell of 63 atoms above its lowest ordering, and g the number of arrangements that an ordering stands for:
1 × exp(−0.0000/0.02585) = 1
1 × exp(−0.0808/0.02585) = 0.04387
1 × exp(−0.1855/0.02585) = 0.0007641
1 × exp(−0.2187/0.02585) = 0.0002115
1 × exp(−0.2209/0.02585) = 0.0001942
1 × exp(−0.2412/0.02585) = 8.863e-05
1 × exp(−0.2528/0.02585) = 5.674e-05
1.803 × exp(−0.2941/0.02585) = 2.063e-05
1 × exp(−0.2851/0.02585) = 1.621e-05
1 × exp(−0.3018/0.02585) = 8.5e-06
The other 932 orderings add 2.304e-05.
Z = 1.045, so F = −kT ln Z = -0.0011 eV for the cell, or -0.02 meV/atom. The mean ΔE is 0.0037 eV, so S = ln Z + ⟨ΔE⟩/kT = 0.044 + 0.142 = 0.186 k for the cell, against ln 6435 = 8.770 k for a random arrangement.

At 900 K, kT = 0.07756 eV. For F4, the 10 largest terms g exp(−ΔE/kT), with ΔE in eV for the cell of 63 atoms above its lowest ordering, and g the number of arrangements that an ordering stands for:
1 × exp(−0.0000/0.07756) = 1
1 × exp(−0.0808/0.07756) = 0.3527
1 × exp(−0.1855/0.07756) = 0.09142
1 × exp(−0.2187/0.07756) = 0.05958
1 × exp(−0.2209/0.07756) = 0.05791
1 × exp(−0.2412/0.07756) = 0.04458
1.803 × exp(−0.2941/0.07756) = 0.04063
1 × exp(−0.2528/0.07756) = 0.03843
1 × exp(−0.2851/0.07756) = 0.02531
1 × exp(−0.3018/0.07756) = 0.02041
The other 932 orderings add 0.3451.
Z = 2.076, so F = −kT ln Z = -0.0567 eV for the cell, or -0.90 meV/atom. The mean ΔE is 0.1300 eV, so S = ln Z + ⟨ΔE⟩/kT = 0.730 + 1.676 = 2.407 k for the cell, against ln 6435 = 8.770 k for a random arrangement.

For F4 against temperature: the mean energy and the free energy of the arrangements (meV/atom above the lowest state, without vibrations), their entropy and heat capacity (k per atom), the lowest ordering's share, and the Warren–Cowley parameters of nearest shared sites (Li-Na), which are negative where unlike neighbours are commoner than by chance. Where the atoms' sizes differ much, that shell can miss the longer bonds, and since the parameters are normalised by the overall composition they can then pass their usual bounds. An ordering's symmetry copies count as arrangements here. A random arrangement's entropy is 0.139 k per atom.
100 K: E +144.6, F +144.6, S 0.000, C 0.000, lowest 100%, α -0.34; 100% has left the framework
200 K: E +144.6, F +144.6, S 0.001, C 0.003, lowest 99%, α -0.34; 100% has left the framework
300 K: E +144.6, F +144.6, S 0.003, C 0.008, lowest 96%, α -0.37; 100% has left the framework
450 K: E +144.8, F +144.5, S 0.008, C 0.018, lowest 87%, α -0.41; 100% has left the framework
600 K: E +145.1, F +144.4, S 0.015, C 0.036, lowest 76%, α -0.43; 97% has left the framework
750 K: E +145.8, F +144.1, S 0.026, C 0.059, lowest 62%, α -0.42; 92% has left the framework; 1.8% rests on samples worth 2 independent ones
900 K: E +146.6, F +143.7, S 0.038, C 0.078, lowest 48%, α -0.38; 85% has left the framework; 4.0% rests on samples worth 4 independent ones
1050 K: E +147.7, F +143.1, S 0.051, C 0.087, lowest 36%, α -0.33; 76% has left the framework; 7.3% rests on samples worth 7 independent ones
1200 K: E +148.9, F +142.4, S 0.063, C 0.088, lowest 26%, α -0.28; 67% has left the framework; 12% rests on samples worth 13 independent ones
1500 K: E +151.0, F +140.5, S 0.082, C 0.078, lowest 14%, α -0.21; 52% has left the framework; 21% rests on samples worth 33 independent ones
1800 K: E +152.8, F +138.2, S 0.094, C 0.063, lowest 7.5%, α -0.16; 41% has left the framework; 31% rests on samples worth 58 independent ones

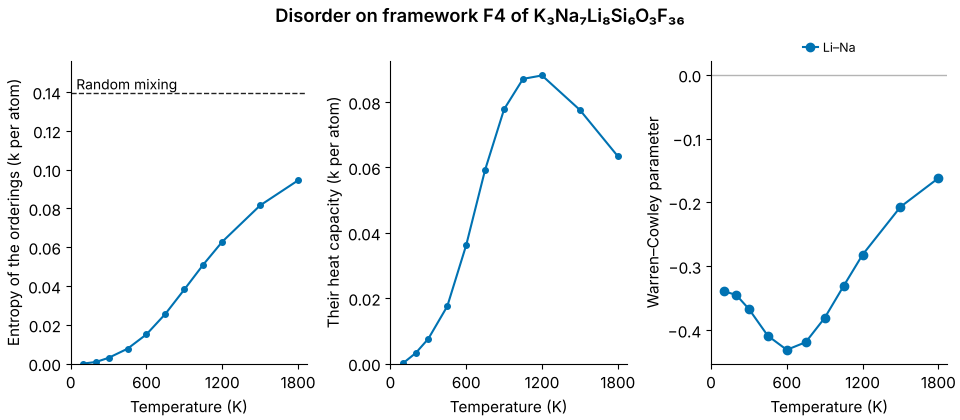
The orderings of framework F4 in equilibrium, without vibrations. Their entropy is 0.003 k per atom at 300 K and 0.038 at 900 K, against 0.139 for random mixing. A negative Warren–Cowley parameter means that unlike neighbours are commoner than by chance; up to 100% of the weight is on orderings that left the framework.

The lowest ordering of F4:
P1; a 4.980, b 9.073, c 18.931, α 91.0, β 90.9, γ 91.8
K 0.536 0.098 0.035
K 0.181 0.372 0.323
K 0.478 0.743 0.678
Na 0.018 0.313 0.859
Na 0.500 0.511 0.985
Na 0.255 0.991 0.408
Na 0.769 0.714 0.324
Na 0.213 0.350 0.531
Na 0.000 0.968 0.738
Na 0.675 0.236 0.237
Li 0.574 0.535 0.213
Li 0.169 0.972 0.575
Li 0.011 0.958 0.954
Li 0.511 0.798 0.857
Li 0.064 0.806 0.088
Li 0.049 0.091 0.123
Li 0.881 0.752 0.565
Li 0.709 0.454 0.393
Si 0.052 0.449 0.102
Si 0.507 0.113 0.850
Si 0.281 0.667 0.471
Si 0.707 0.168 0.488
Si 0.256 0.957 0.242
Si 0.004 0.650 0.853
O 0.015 0.854 0.638
O 0.676 0.461 0.297
O 0.018 0.978 0.046
F 0.794 0.050 0.425
F 0.150 0.789 0.904
F 0.353 0.230 0.798
F 0.034 0.617 0.412
F 0.506 0.843 0.253
F 0.841 0.774 0.804
F 0.089 0.884 0.310
F 0.098 0.583 0.535
F 0.416 0.046 0.175
F 0.656 0.985 0.903
F 0.228 0.097 0.900
F 0.520 0.710 0.532
F 0.632 0.292 0.551
F 0.885 0.306 0.446
F 0.789 0.129 0.804
F 0.522 0.038 0.528
F 0.118 0.824 0.489
F 0.873 0.512 0.805
F 0.733 0.653 0.907
F 0.620 0.249 0.906
F 0.456 0.754 0.409
F 0.157 0.529 0.906
F 0.873 0.421 0.027
F 0.302 0.353 0.067
F 0.432 0.214 0.441
F 0.430 0.507 0.453
F 0.276 0.663 0.802
F 0.194 0.607 0.070
F 0.401 0.968 0.798
F 0.234 0.470 0.177
F 0.988 0.131 0.535
F 0.005 0.078 0.229
F 0.102 0.839 0.186
F 0.403 0.082 0.299
F 0.912 0.290 0.134
F 0.803 0.547 0.136
K has 6 to 8 O/F at 2.62–3.06 Å (uncounted ones from 3.11); Na has 4 to 7 O/F at 2.14–2.63 Å; Li has 2 to 6 O/F at 1.76–2.02 Å (uncounted ones from 2.02); Si has 6 F at 1.65–1.73 Å.
Volume 13.57 Å³/atom. Energy +144.6 meV/atom.

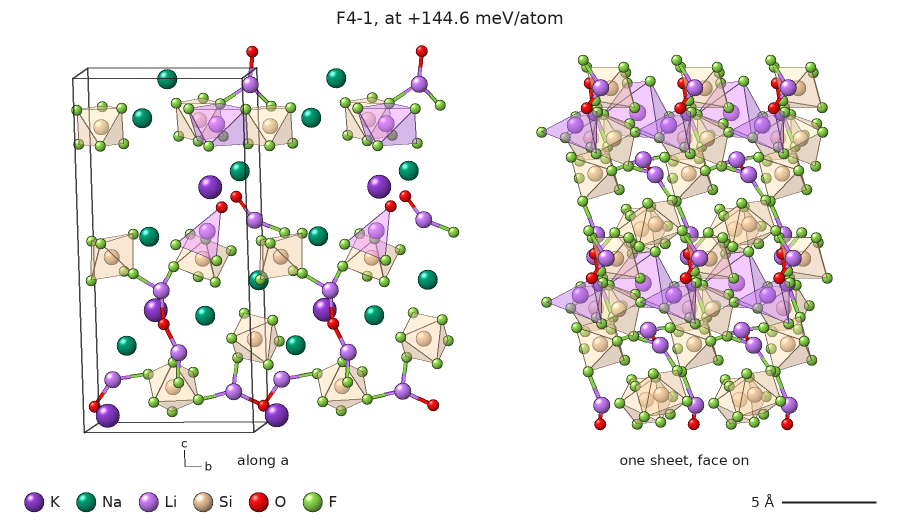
F4-1, at +144.6 meV/atom, seen along a (left) and as one sheet, face on (right), with its conventional cell outlined. Polyhedra are drawn round Li and Si where four to nine neighbours enclose it, and the bonds of K and Na are left out.

The special quasirandom structure of F4, relaxed:
P1; a 5.103, b 8.641, c 19.091, α 89.4, β 85.3, γ 86.8
K 0.563 0.905 0.974
K 0.204 0.468 0.717
K 0.499 0.316 0.319
Na 0.005 0.675 0.169
Na 0.496 0.515 0.039
Na 0.659 0.304 0.800
Na 0.237 0.684 0.463
Na 0.980 0.033 0.285
Na 0.733 0.623 0.614
Na 0.658 0.694 0.780
Li 0.444 0.049 0.578
Li 0.197 0.071 0.418
Li 0.772 0.315 0.655
Li 0.023 0.018 0.056
Li 0.486 0.190 0.150
Li 0.066 0.215 0.938
Li 0.078 0.915 0.882
Li 0.908 0.309 0.431
Si 0.105 0.542 0.913
Si 0.495 0.868 0.162
Si 0.318 0.360 0.533
Si 0.714 0.876 0.466
Si 0.131 0.014 0.740
Si 0.973 0.334 0.153
O 0.052 0.206 0.360
O 0.703 0.483 0.712
O 0.056 0.019 0.962
F 0.770 0.036 0.510
F 0.140 0.198 0.100
F 0.349 0.745 0.217
F 0.053 0.372 0.592
F 0.297 0.168 0.763
F 0.821 0.194 0.200
F 0.939 0.133 0.693
F 0.128 0.442 0.473
F 0.318 0.899 0.793
F 0.642 0.998 0.104
F 0.236 0.870 0.110
F 0.573 0.355 0.473
F 0.650 0.713 0.427
F 0.875 0.768 0.526
F 0.755 0.869 0.210
F 0.550 0.980 0.408
F 0.241 0.181 0.511
F 0.812 0.466 0.205
F 0.718 0.334 0.100
F 0.639 0.724 0.111
F 0.500 0.274 0.595
F 0.112 0.473 0.103
F 0.868 0.562 0.978
F 0.290 0.664 0.952
F 0.431 0.866 0.520
F 0.394 0.536 0.559
F 0.233 0.326 0.201
F 0.257 0.391 0.956
F 0.354 0.020 0.207
F 0.337 0.522 0.846
F 0.002 0.884 0.416
F 0.969 0.859 0.721
F 0.913 0.048 0.812
F 0.348 0.981 0.670
F 0.954 0.691 0.870
F 0.932 0.405 0.876
K has 5 or 6 O/F at 2.55–3.09 Å (uncounted ones from 3.02); Na has 3 to 6 O/F at 2.15–2.55 Å; Li has 2 to 6 O/F at 1.72–2.06 Å (uncounted ones from 2.05); Si has 6 F at 1.65–1.72 Å.
Volume 13.30 Å³/atom. Energy +154.7 meV/atom.

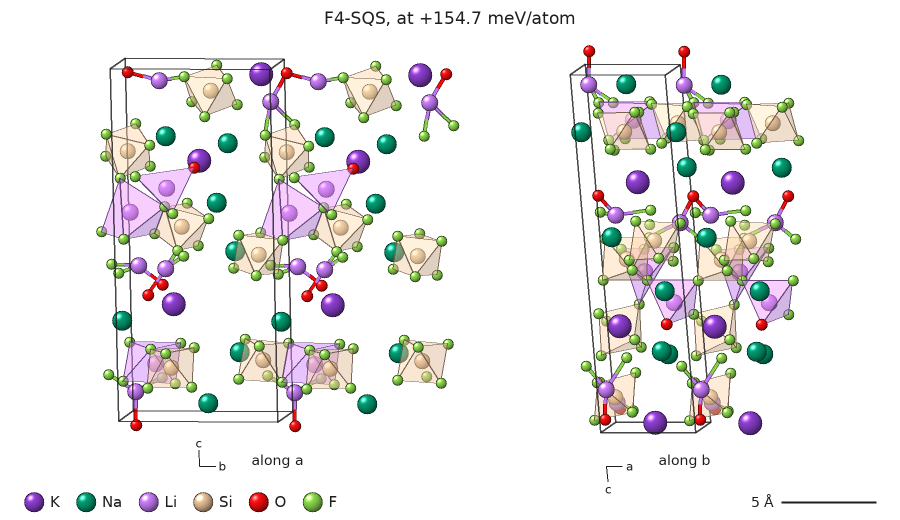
F4-SQS, at +154.7 meV/atom, seen along a (left) and along b (right), with its conventional cell outlined. Polyhedra are drawn round Li and Si where four to nine neighbours enclose it, and the bonds of K and Na are left out.

## Competing phases

370 phases of these elements were relaxed in the same potential. They are known or predicted structures, some with an element swapped. The lowest mixture of them with the composition K3Na7Li8Si6O3F36, by shares of the atoms, with formation energies in eV per atom:
0.2540 of LiF (Fm-3m), -3.1995
0.0317 of NaF (Fm-3m), -2.9592
0.0714 of SiO2 (P3121), -3.1489
0.2143 of K2SiF6 (P63mc), -3.4170
The mixture's formation energy is -3.3027 and that of the lowest state of K3Na7Li8Si6O3F36 is -3.2385 eV per atom, so the crystal lies 64.2 meV/atom above the mixture at 0 K, without zero-point energy. A competing phase that the list lacks would raise that height.

Other phases, with the space group that each started in, its formation energy in eV per atom and its height in meV per atom above that mixture's plane, which isn't unique, as the mixture has fewer phases than elements:
Si (Fd-3m) 0.000, 0
K2SiF6 (Fm-3m) -3.416, +1
SiO2 (C2/c) -3.147, +2
K2SiF6 (P-3m1) -3.415, +2
KNaSiF6 (Pnma) -3.384, +3
SiO2 (I-42d) -3.139, +10
Si (P63/mmc) 0.014, +14
LiF (P63mc) -3.178, +22
Na5LiF6 (C2/m) -2.973, +26
Na4LiF5 (R-3m) -2.980, +27
K3SiF7 (P4/mbm) -3.326, +32
NaLi5F6 (C2/m) -3.127, +33
KLiSiF6 (P312) -3.403, +37
Na3LiF4 (Cmmm) -2.980, +40
K2Si7O15 (Cc) -3.041, +43
NaLiF2 (Pna21) -3.034, +45
Na2LiF3 (Immm) -2.994, +46
NaLi4F5 (I4/mmm) -3.102, +50
NaLi3F4 (Pmn21) -3.090, +50
Li2Si3O7 (Pbcm) -2.999, +57
Li2SiF6 (P321) -3.403, +61
Li2SiF6 (P42/mnm) -3.400, +64
KNa4F5 (C2/m) -2.916, +70
K2Si4O9 (P63/m) -2.975, +71
Li2Si2O5 (Ccc2) -2.951, +74
KLi2F3 (I4/mmm) -3.089, +75
Na6Si8O19 (P21/c) -2.885, +76
Li2Si2O5 (Pbcn) -2.947, +78
K2Si4O9 (P-1) -2.968, +78
Na2Si3O7 (P21/c) -2.894, +82
Na2Si2O5 (P21/c) -2.833, +85
Na2Si2O5 (P21/c) -2.832, +86
Na2Si2O5 (Pna21) -2.831, +87
KLiSi2O5 (P21) -2.912, +89
Na2Si2O5 (Pbcn) -2.829, +89
Li2SiF6 (P-31m) -3.373, +92
KNa3F4 (Cmmm) -2.900, +92
KNa2F3 (P-3m1) -2.911, +93
KLiF2 (P4/nmm) -3.050, +96
Si2O3F2 (P321) -3.239, +98
Si (P63/mmc) 0.103, +103
KNaSi2O5 (P21/c) -2.843, +104
KNaSi2O5 (P21/c) -2.835, +113
Li2SiO3 (Cmc21) -2.847, +116
KLiF2 (C2/c) -3.030, +116
K4Na2Si6O15 (C2/c) -2.837, +121
Li2SiF6 (P63mc) -3.342, +122
Na2Si3O7 (C2/c) -2.851, +125
K2Li3F5 (Amm2) -3.029, +127
KNaF2 (R-3m) -2.898, +128
Na8Si7O18 (R-3m) -2.766, +131
KSiF5 (Imm2) -3.376, +134
K2Si2O5 (P21/c) -2.835, +142
K2Si2O5 (Cc) -2.832, +145
K2LiF3 (Pnma) -2.982, +147
K3LiF4 (C2/m) -2.969, +150
K2NaF3 (P-3m1) -2.896, +152
Na2SiO3 (Cmc21) -2.649, +154
K2Si3O7 (C2/c) -2.859, +162
K4NaF5 (R-3m) -2.900, +166
Na3Si34 (R-3m) 0.062, +170
K5NaF6 (C2/m) -2.899, +172
K3NaF4 (I4/mmm) -2.886, +173
KF (Fm-3m) -2.916, +176
LiSiF5 (C2/c) -3.359, +181
K2Si2O5 (Cccm) -2.793, +184
Li2SiO3 (C2/c) -2.777, +186
KNa2Si17 (Fd-3m) -0.009, +203
Na5Si34 (R-3m) 0.036, +205
Li6Si2O7 (P-421m) -2.716, +210
K3NaSi23 (Pm-3n) -0.016, +210
KNaSiO3 (Pna21) -2.636, +211
Na4Si23 (Pm-3n) 0.023, +219
Na3Si17 (Fd-3m) 0.023, +221
K4Si23 (Pm-3n) -0.011, +225
K3Si17 (Fd-3m) 0.001, +240
NaLi3SiO4 (I41/a) -2.607, +240
KF (Pm-3m) -2.851, +242
NaSi6 (Cmcm) 0.057, +246
Li4SiO4 (P-1) -2.654, +247
Li4SiO4 (Cmcm) -2.653, +248
Na4F3 (R-3m) -2.477, +249
K2SiO3 (Cmce) -2.619, +273
Na6Si2O7 (P-1) -2.459, +274
Li4SiO4 (P1) -2.624, +277
K2SiO3 (P21/c) -2.614, +278
SiF4 (I-43m) -3.398, +278
KLi3SiO4 (P-1) -2.597, +280
K2SiO3 (Cmc21) -2.598, +293
K2Na4Si2O7 (P21) -2.463, +306
Li4F3 (R-3m) -2.686, +314
Na4SiO4 (P-1) -2.353, +334
K2Li2SiO4 (P-1) -2.499, +354
KNa3SiO4 (P-1) -2.337, +380
K6Si2O7 (P21/c) -2.437, +403
K2Na2SiO4 (Pbca) -2.330, +416
Na6LiF8 (Fm-3m) -2.681, +420
Li8SiO6 (P63cm) -2.425, +426
K3LiSiO4 (P21/c) -2.400, +429
K4SiO4 (P21/c) -2.271, +535
K4SiO4 (P-1) -2.271, +535
NaLi3Si6 (Pnma) -0.135, +538
K3Li2F6 (I4/mmm) -2.645, +623
NaSi (C2/c) -0.019, +643
NaSi (P21/c) -0.019, +643
NaSi (P-43n) -0.016, +646
Na7LiSi8 (Pa-3) -0.043, +648
K4NaF6 (R-3c) -2.539, +666
K3NaSi4 (P21/c) -0.068, +693
K7LiSi8 (Pa-3) -0.110, +698
K3LiSi4 (Pnma) -0.119, +703
LiSi (I41/a) -0.198, +704
Li2O (Fm-3m) -2.071, +706
K2Na2F5 (C2/m) -2.493, +707
KSi (P-43n) -0.074, +721
KSi (C2/c) -0.067, +728
KSi (I41/acd) -0.062, +733
K2Li2F5 (P4/mmm) -2.567, +740
K4OF2 (Pbam) -2.131, +766
LiSi (I41/amd) -0.122, +780
LiSi (C2/c) -0.121, +781
LiSi (P2/m) -0.120, +782
Li3Si2 (C2/m) -0.224, +858
Li12Si7 (Pnma) -0.249, +890
NaLiO (P4/nmm) -1.724, +893
Na2Si (R-3m) 0.036, +918
NaLiO (Pnma) -1.693, +924
NaLi3Si2 (Pnma) -0.195, +927
Li11Si6 (Cmcm) -0.238, +929
K2LiF4 (I4/mmm) -2.403, +935
KLi3O2 (P21/c) -1.802, +939
NaLiO (P63/mmc) -1.670, +947
Li2Si (C2/m) -0.251, +951
Na9Si4 (P63/mmc) 0.065, +981
Li2Si (R-3m) -0.216, +986
Li9Si4 (C2/m) -0.260, +989
Li7Si3 (P21/m) -0.271, +992
Li7Si3 (P3212) -0.267, +995
Li9Si4 (P63/mmc) -0.250, +998
K3Li2F7 (Cmmm) -2.380, +999
K3OF (P21/m) -1.809, +1009
Li5Si2 (R-3m) -0.276, +1012
Li13Si5 (P-3m1) -0.272, +1030
Na3LiO2 (Ibam) -1.504, +1032
Li8Si3 (R-3m) -0.268, +1043
Na2O (Fm-3m) -1.399, +1058
Na13Si4 (Pbam) 0.058, +1070
KLiF3 (P21/c) -2.359, +1077
Li3Si (P2/m) -0.263, +1090
KLiO (Cmce) -1.616, +1090
KLiO (Pnma) -1.615, +1090
KLiO (P4/nmm) -1.606, +1099
Li13Si4 (Pbam) -0.264, +1115
Na2O (P42/mnm) -1.335, +1122
Na2O (Pnnm) -1.335, +1122
Li3Si (Fm-3m) -0.211, +1142
K2F3 (Imma) -2.252, +1142
Li7Si2 (Cmmm) -0.244, +1159
Li7Si2 (P-3m1) -0.240, +1163
Li15Si4 (I-43d) -0.254, +1170
Li7Si2 (Pbam) -0.227, +1176
Li4Si (I4/m) -0.234, +1208
Li21Si5 (F-43m) -0.241, +1216
K6O2F (C2/m) -1.372, +1248
Li22Si5 (F-43m) -0.212, +1258
KNaO (P4/nmm) -1.286, +1259
Na6O (P63/m) -0.530, +1279
Li5Si (P-3m1) -0.184, +1319
Na (I-43d) 0.000, +1323
Na (P63/mmc) 0.000, +1323
Na (Im-3m) 0.000, +1323
KNa15 (P-6m2) 0.011, +1350
KNa12 (I4/mmm) 0.015, +1358
KNa11 (P6/mmm) 0.015, +1360
Na15Li (P-6m2) 0.009, +1362
KNa8 (I4/mmm) 0.013, +1365
K2Na17 (R-3m) 0.016, +1367
Na13Li (C2/m) 0.017, +1374
KNa7 (Fm-3m) 0.021, +1377
KNa5 (Cmmm) 0.018, +1385
KNa14Li (P4/mmm) 0.020, +1390
Na8Li (I4/mmm) 0.014, +1391
Na4O2F5 (C2/m) -2.038, +1391
K3NaO2 (C2/m) -1.199, +1391
K3Na13 (Amm2) 0.020, +1393
Li6Si (R-3m) -0.151, +1395
K2Na7 (R-3m) 0.014, +1396
KNa3 (C2/m) 0.008, +1398
KNa17Li (R3m) 0.037, +1400
Na7Li (Fm-3m) 0.019, +1402
K2Na16Li (R3m) 0.027, +1403
Na13Li2 (P-1) 0.016, +1403
KNa2 (P63/mmc) -0.007, +1405
K3Na11 (Immm) 0.027, +1408
Na6Li (R-3m) 0.019, +1410
KNa3 (I4/mmm) 0.022, +1411
KNa3 (Pm-3m) 0.027, +1416
K3Na8 (C2/m) 0.021, +1417
K2Na5 (C2/c) 0.022, +1421
Na5Li (Cmmm) 0.021, +1424
K3Na7 (C2/m) 0.025, +1428
K3Na12Li (P4/mmm) 0.027, +1430
Na13Li3 (Amm2) 0.023, +1436
K2Na15Li2 (R-3m) 0.038, +1439
KNa6Li (P4/mmm) 0.023, +1440
Li13Si2 (P-1) -0.123, +1440
KNa10Li2 (P-1) 0.023, +1441
K6Na7 (R-3m) 0.000, +1446
K3Na5 (I-4m2) 0.024, +1447
K2Na3 (Fdd2) 0.020, +1450
K2O (Fm-3m) -1.182, +1453
K2O (Pbca) -1.182, +1453
K2O (Immm) -1.182, +1453
KNa9Li2 (P6/mmm) 0.030, +1456
Na4Li (Cmmm) 0.037, +1456
K5Na7 (C2/m) 0.022, +1456
Na7Li2 (P-31m) 0.029, +1459
K3Na8Li (R3m) 0.033, +1462
K4Na5 (Immm) 0.025, +1466
Na3Li (Pm-3m) 0.031, +1474
Na5Li2 (I4/mmm) 0.014, +1474
KNa9Li3 (C2/m) 0.027, +1482
Na2Li (P4/nmm) 0.017, +1500
K3Na7Li2 (R-3m) 0.034, +1504
K5Na3 (I4/mcm) 0.019, +1509
K3Na2 (Fdd2) 0.029, +1512
K2Na (I4/mmm) 0.012, +1513
Li8Si (I4/mmm) -0.085, +1518
K5Na2 (I4/mmm) 0.007, +1521
KNa8Li4 (I4/mmm) 0.030, +1522
K3O (P-1) -0.850, +1524
K7Na3 (C2/m) 0.015, +1524
K8Na3 (C2/m) 0.013, +1530
K3Na (P63/mmc) 0.012, +1536
Na5Li3 (P4/mmm) 0.034, +1537
K9O2 (P21/m) -0.622, +1537
K3Na (Pm-3m) 0.015, +1538
K3Na (Fm-3m) 0.015, +1539
K7Na4 (P-6m2) 0.047, +1540
K3O (P63/mcm) -0.826, +1547
K6O (P63/m) -0.488, +1549
K7Na2 (P-31m) 0.022, +1553
K5Na (Pmmn) 0.009, +1554
K13Na3 (Amm2) 0.015, +1554
K13O2 (P-1) -0.443, +1564
K6Na (R-3m) 0.013, +1565
K7O (P-6m2) -0.414, +1567
K8Na (I4/mmm) 0.008, +1569
K7Na (Fm-3m) 0.014, +1571
Na5Li4 (C2/m) 0.042, +1578
K4Na (P4/nbm) 0.044, +1580
K15Na (P-6m2) 0.008, +1581
NaLi (P4/nmm) 0.024, +1587
K12Na3Li (P4/mmm) 0.036, +1590
K (Fm-3m) 0.000, +1590
K (R-3m) 0.001, +1591
K (P63/mmc) 0.001, +1591
K (Im-3m) 0.003, +1593
Na3Li4 (I4/mmm) 0.029, +1626
Na4Li5 (I4/mmm) 0.038, +1628
LiO (P63/mmc) -1.613, +1650
Na2Li3 (R-3m) 0.043, +1654
LiO (P-62m) -1.602, +1661
Li15Si (P-6m2) -0.028, +1663
Na3Li5 (Amm2) 0.041, +1664
NaLi2 (I4/mmm) 0.033, +1676
Na2Li5 (I4/mmm) 0.015, +1681
LiO (Immm) -1.568, +1696
NaLi3 (P4/nmm) 0.014, +1697
LiO (Cmce) -1.562, +1701
Na3Li8 (Immm) 0.045, +1717
Na2OF3 (P-1) -1.808, +1718
NaLi3 (P63/mmc) 0.036, +1720
NaLi3 (I4/mmm) 0.039, +1722
Na2Li7 (P-31m) 0.036, +1733
Na3Li13 (Amm2) 0.026, +1739
KF2 (C2) -1.854, +1740
NaLi5 (P-62m) 0.029, +1753
KF2 (I4/mmm) -1.841, +1753
KOF (P21/c) -1.872, +1764
NaLi7 (I4/mmm) 0.021, +1764
NaO (P-62m) -1.256, +1767
NaLi8 (I4/mmm) 0.019, +1769
NaF2 (C2/m) -1.730, +1775
NaO (Immm) -1.248, +1775
NaO (Cmce) -1.245, +1778
NaO (P63/mmc) -1.242, +1781
NaLi11 (P6/mmm) 0.018, +1782
Li (P63/mmc) 0.000, +1804
Li (R-3m) 0.000, +1804
Li (Fm-3m) 0.001, +1804
K2OF3 (P-1) -1.810, +1805
Li (Im-3m) 0.002, +1806
KF2 (P42/mnm) -1.764, +1830
KNaO2 (C2/c) -1.180, +1910
KO (Cmce) -1.216, +1940
KO (Immm) -1.215, +1941
KO (P-62m) -1.196, +1960
Na2LiO4 (P-1) -1.126, +2209
K2NaO4 (Cc) -1.063, +2280
Na2O3 (I-43d) -0.929, +2434
KF3 (Pnma) -1.406, +2438
KF3 (P212121) -1.395, +2449
KF3 (P212121) -1.394, +2450
NaF3 (P212121) -1.326, +2452
KF3 (P212121) -1.387, +2457
NaF3 (P212121) -1.318, +2459
K3NaO6 (R-3c) -0.983, +2460
K2O3 (I-43d) -0.999, +2471
NaO2 (Pnnm) -0.833, +2756
NaO2 (Pa-3) -0.829, +2761
KO2 (Immm) -0.906, +2773
NaO2 (P21/c) -0.815, +2775
KO2 (C2/m) -0.903, +2776
KO2 (I4/mmm) -0.903, +2776
NaO2 (Pbca) -0.808, +2782
KO2 (P21/c) -0.894, +2784
LiO2 (Pbca) -0.955, +2795
LiO2 (Pnnm) -0.954, +2796
KNaO4 (C2/m) -0.838, +2796
LiO2 (Pa-3) -0.933, +2817
KOF3 (P1) -1.085, +2935
NaO2F2 (C2/m) -1.048, +2944
KO2F2 (C2/m) -1.033, +3013
K2NaO8 (P-1) -0.676, +3168
KF5 (I41/amd) -0.863, +3231
NaO3 (Imm2) -0.576, +3298
KNaO6 (P-1) -0.595, +3311
KO3 (I4/mcm) -0.628, +3312
KO3 (Imm2) -0.613, +3327
LiO3 (Imm2) -0.619, +3374
KO4 (Immm) -0.486, +3611
NaO4 (P4/mbm) -0.424, +3619
KO4F3 (P-1) -0.646, +3638
Na2O9 (P21/c) -0.394, +3711
K2O9 (P21/c) -0.427, +3727
KO8 (P1) -0.234, +4141
KO8 (Cm) -0.214, +4161
NaO8 (Cm) -0.184, +4161
NaO8 (C2/m) -0.173, +4172
NaO8 (C2) -0.173, +4172
KO8 (C2) -0.200, +4175
LiO8 (Cm) -0.211, +4188
F2 (C2/c) 0.000, +4596
F2 (Cmce) 0.001, +4596
F2 (C2/m) 0.002, +4597
F2 (C2/m) 0.002, +4598
OF3 (P1) 0.064, +4691
OF (P1) 0.047, +4707
OF2 (Pnma) 0.077, +4715
O2 (C2/m) 0.000, +4724
O2 (P41212) 0.003, +4726
O2F (P1) 0.054, +4734

## The polymorphs against temperature

A polymorph is one ordered structure, or one framework with all its orderings, and states of nearly the same structure count as one. Its free energy is its static energy, with the free energy of its own orderings if it has any, plus harmonic vibrations, which for a framework are interpolated between those of up to three orderings. The symmetry copies of a framework's lowest ordering don't count as entropy in it, though some may remain where its symmetry wasn't found. Polymorphs don't mix: at each temperature the crystal takes the one of lowest free energy. The harmonic estimate flatters floppy frameworks, above all when hot, and knows nothing of melting. Orderings are worked out for only a few frameworks at most, so any other polymorph has no entropy of mixing, and its free energy is an upper bound.

The polymorphs in order of free energy at 300 K, with the space group (at a tolerance of its own, so it can differ from the other tables') and the volume in Å³/atom of the lowest state, and the energy in meV per atom above the products: static, and then the free energy at 100, 300, 600 and 900 K:
F1, P1, 11.86: +64.2; +64.0, +63.2, +63.9, +65.1 (orderings of one framework)
F2, P1, 12.04: +64.9; +64.9, +64.4, +65.0, +65.3 (orderings of one framework)
F3, P1, 11.75: +65.4; +65.4, +65.2, +66.0, +66.0 (orderings of one framework)
S15, P1, 11.75: +66.1; +65.9, +65.2, +65.4, +65.7
S18, P1, 11.69: +66.2; +66.1, +65.5, +65.9, +66.4
S35, P1, 11.77: +66.7; +66.5, +65.8, +66.1, +66.5
S38, P1, 11.99: +66.9; +66.5, +65.8, +66.0, +66.2
S27, P1, 11.76: +66.4; +66.4, +65.8, +66.3, +67.0
S53, P1, 11.81: +67.4; +67.0, +65.9, +65.5, +65.2
S51, P1, 12.04: +67.4; +67.1, +66.3, +66.4, +66.5
S56, P1, 11.86: +67.5; +67.2, +66.3, +66.3, +66.4
S36, P1, 11.80: +66.8; +66.8, +66.3, +67.0, +67.7
S48, P1, 11.96: +67.3; +67.0, +66.5, +66.9, +67.4
S34, P1, 11.77: +66.6; +66.7, +66.7, +67.9, +69.2
S93, P1, 12.36: +68.5; +68.0, +66.7, +65.9, +65.2
S109, P1, 12.29: +69.0; +68.5, +67.3, +66.7, +66.1
S163, P1, 12.10: +69.8; +69.0, +67.9, +67.1, +66.4
S187, P1, 12.49: +70.4; +69.9, +68.3, +67.2, +66.2
S278, P1, 12.35: +71.5; +70.7, +69.1, +67.7, +66.4

Would K3Na7Li8Si6O3F36 split into other compounds? At each temperature in K, its lowest polymorph, that polymorph's free energy in meV per atom above the products', so that it splits where this is positive, and the reaction:
900: F1, +65.1; 2 K3Na7Li8Si6O3F36 → 16 LiF + 8 NaF + 3 SiO2 + 6 KNaSiF6 + 3 SiF4 (gas)

The products are the lowest mixture of the competing phases at each temperature, as ordered harmonic solids or ideal gases at 1 bar. There are no liquids, so a temperature at which a gas appears is rough. They form no solid solutions, which flatters a hot crystal. Nothing here says how fast it would split. At 300 K, the form of KNaSiF6 that is used had over 1% of imaginary modes in a small supercell, so the products' free energy is rough.

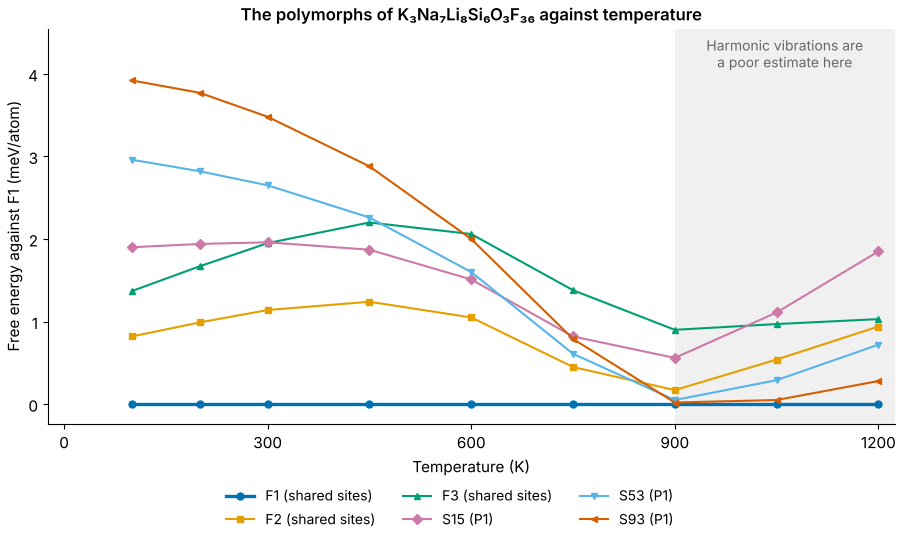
The free energies of the 6 polymorphs that come nearest to the lowest at some temperature up to 900 K, each with harmonic vibrations and any orderings of its own. The lowest is F1 from 100 to 900 K. The next is F2 at 300 K, 1.1 meV/atom higher, and S93 at 900 K, 0.0 meV/atom higher.

